# The orderings of KGdAl8O14 on framework F2

The nominal charges in KGdAl8O14 are K +1, Gd +3, Al +3 and O -2. This lists ways in which its elements can be arranged on one framework, each relaxed, atoms and cell together. These energies come from a learned interatomic potential, not from DFT, and are for static structures at zero pressure.

Framework F2 was taken from state S9. In its cell of 48 atoms, K and Gd share sites, which gives 6 arrangements. With the shared sites taken as alike it has space group P-6c2, and 8 symmetry operations map the cell on itself. Symmetry leaves 2 distinct ones, and all were relaxed.

The mean cell, in Å and degrees: a 4.834, b 8.380, c 13.851, α 107.6, β 100.1, γ 90.0
Its other atoms, in fractional coordinates:
Al 0.809 0.302 0.618
Al 0.560 0.054 0.118
Al 0.691 0.186 0.382
Al 0.443 0.934 0.882
Al 0.249 0.076 0.498
Al 0.002 0.161 0.001
Al 0.250 0.411 0.499
Al 0.000 0.828 0.002
Al 0.309 0.803 0.618
Al 0.057 0.551 0.118
Al 0.191 0.684 0.382
Al 0.940 0.435 0.882
Al 0.750 0.577 0.499
Al 0.499 0.661 0.001
Al 0.750 0.910 0.499
Al 0.502 0.327 0.001
O 0.373 0.861 0.750
O 0.640 0.125 0.250
O 0.140 0.287 0.580
O 0.724 0.212 0.084
O 0.215 0.358 0.084
O 0.612 0.456 0.579
O 0.119 0.609 0.580
O 0.191 0.040 0.087
O 0.354 0.205 0.413
O 0.790 0.280 0.921
O 0.287 0.127 0.922
O 0.380 0.524 0.416
O 0.889 0.378 0.417
O 0.809 0.956 0.921
O 0.871 0.370 0.750
O 0.115 0.607 0.250
O 0.637 0.786 0.579
O 0.219 0.709 0.084
O 0.713 0.859 0.084
O 0.114 0.957 0.579
O 0.617 0.109 0.578
O 0.689 0.538 0.083
O 0.857 0.705 0.417
O 0.288 0.780 0.921
O 0.781 0.628 0.920
O 0.880 0.026 0.416
O 0.387 0.875 0.415
O 0.308 0.456 0.919
The shared sites:
1 0.880 0.036 0.750
2 0.114 0.289 0.250
3 0.378 0.537 0.750
4 0.627 0.785 0.250

Each line gives the elements on the shared sites in that order, the space group before relaxing if it isn't P1, the number of arrangements that symmetry makes the same as this one, the relaxed volume in Å³/atom, and the energy in meV per atom above the lowest state of KGdAl8O14 that the search found. 

K Gd K Gd, P-6, ×2, 10.96, +8.1
Gd Gd K K, C2, ×4, 10.95, +7.3

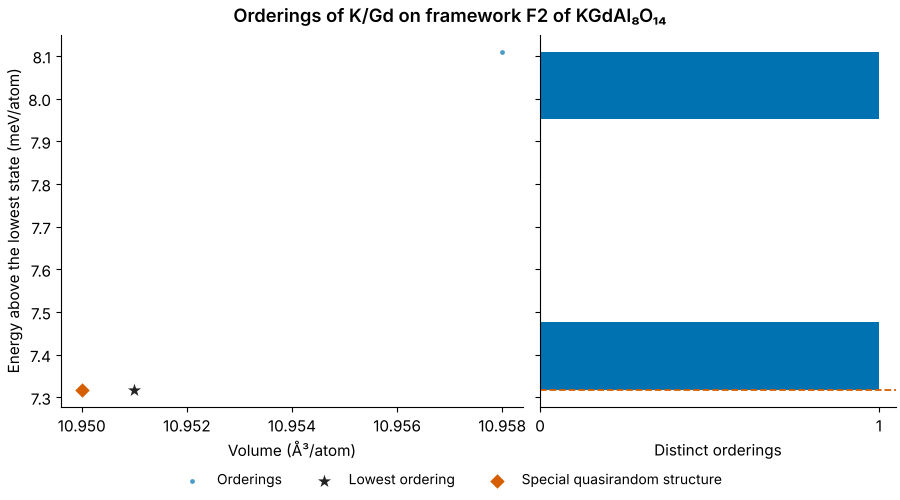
The 2 distinct orderings of K/Gd in the 48-atom cell of framework F2 lie from +7.3 to +8.1 meV/atom once relaxed. The special quasirandom structure lies at +7.3. The mean over all arrangements is +7.6.
